# The electronic properties of each polymorph of Y2Ta2Po

Y2Ta2Po is treated as an alloy, with no charges. A search with the open learned potential PET-MAD (pet-mad-s v1.6.0), an open potential that learned r²SCAN found its low states, of which a few were chosen to stand for the rest. The states were relaxed in DFT (VASP 6.6.1, r²SCAN+rVV10, PAW, a cutoff of 600 eV, no spin-orbit coupling and no U), keeping their symmetry. They were picked by the potential's energies, as the lowest states of the close polymorphs and of some unlike ones, so some low states are left out. The relaxations used a coarser k-mesh than the final energies and bands. A structure is given by its space group, its conventional cell in Å and degrees, and one atom of each site, with its Wyckoff position and fractional coordinates. Wave vectors and meshes refer to the primitive cell that was calculated, which isn't always the one printed. An atom's neighbours are those within 1.2 times the distance of its nearest, with each distance scaled by the two atoms' covalent radii, and any within the sum of those radii.

The states, with their space group (at a looser tolerance than in the listed structures), their energy in meV per atom above the lowest in DFT and in the learned potential, their volume in Å³/atom, and their r²SCAN+rVV10 gap in eV:
S1 (an ordered state), Cmcm: 0.0, 0.0, 26.38, metal

The polymorphs in DFT, with the static energy of the lowest state calculated for each, in meV per atom above the lowest of all and then against the competing mixture:
S1: 0.0, +169.1
Of the potential's leading polymorphs, S3, S4, S6, S7 and S8 have no DFT result.
In static DFT Y2Ta2Po lies 169.1 meV/atom above Ta, Y8Po3 and Y5Po6, which are DFT's lowest mixture of the solids that the potential put in a mixture at any temperature. With the potential's free energies shifted by DFT, the lowest polymorph with DFT and its free energy above the products in meV per atom are S1 at +171.5 at 100 K, S1 at +175.3 at 300 K, S1 at +178.4 at 450 K, S1 at +181.5 at 600 K and S1 at +187.8 at 900 K. On that basis, at 100, 300, 450, 600 and 900 K Y2Ta2Po is unstable, and would split into Ta, Y5Po6 and Y8Po3.

## Each polymorph's properties

The polymorphs' properties are for static structures, with no thermal expansion and no shift of the gap by vibrations.

Polymorph S1, which is taken as one ordered structure:
volume: 26.38 Å³/atom
share that is metallic: 1.00
r²SCAN+rVV10 gap: 0.000 eV
density of states at the Fermi level: 0.856 per eV and atom

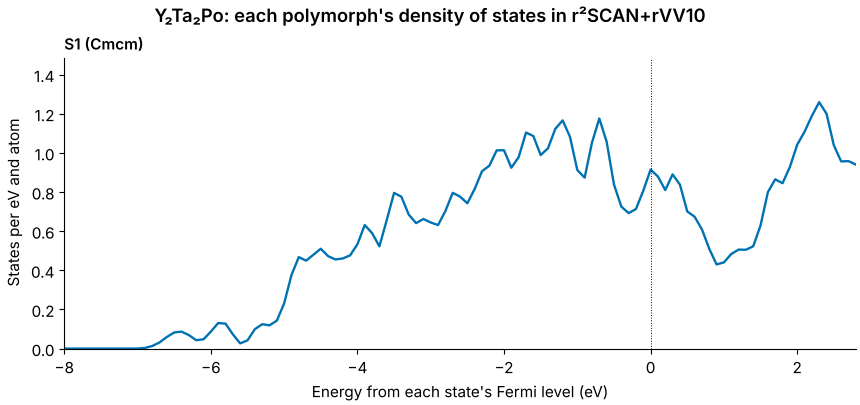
The density of states of S1. Each state's Fermi level is put at 0, and each is smeared by 0.1 eV.
